# The statistical mechanics of Na8Li7Ga7Cu8Br30

The nominal charges in Na8Li7Ga7Cu8Br30 are Na +1, Li +1, Ga +1, Cu +1 and Br -1. This works out the orderings within each of its polymorphs, which polymorph is lowest at each temperature, and whether it would split into other compounds. These energies come from a learned interatomic potential, not from DFT, and are for static structures at zero pressure. Heights are in meV per atom above the lowest state that the search found. A structure is given by its space group, its conventional cell in Å and degrees, and one atom of each site, with its Wyckoff position and fractional coordinates. Wave vectors and meshes refer to the primitive cell that was calculated, which isn't always the one printed. An atom's neighbours are those within 1.2 times the distance of its nearest, with each distance scaled by the two atoms' covalent radii, and any within the sum of those radii.

## Exchanges

The energy in eV to exchange two atoms and relax, from the cheapest to the dearest exchange tried:
In S5, in a cell of 60 atoms: Li with Na, -0.01 to 0.32; Li with Cu, 0.05 to 1.06; Li with Ga, 0.26 to 1.02; Na with Cu, 0.06 to 0.44; Na with Ga, 0.04 to 0.81; Cu with Ga, 0.24 to 0.89.
In S8, in a cell of 60 atoms: Li with Na, -0.02 to 0.23; Li with Cu, 0.12 to 0.76; Li with Ga, 0.17 to 0.81; Na with Cu, 0.28 to 0.96; Na with Ga, 0.03 to 1.21; Cu with Ga, 0.38 to 0.82.
In S9, in a cell of 60 atoms: Li with Na, 0.03 to 0.14; Li with Cu, 0.08 to 0.75; Li with Ga, 0.15 to 0.82; Na with Cu, 0.17 to 0.71; Na with Ga, -0.04 to 1.16; Cu with Ga, 0.22 to 0.81.
In S21, in a cell of 60 atoms: Li with Na, 0.08 to 0.28; Li with Cu, 0.01 to 0.20; Li with Ga, 0.31 to 0.81; Na with Cu, 0.19 to 0.67; Na with Ga, 0.09 to 0.89; Cu with Ga, 0.05 to 1.15.
In S25, in a cell of 60 atoms: Li with Na, 0.00 to 0.24; Li with Cu, 0.03 to 0.30; Li with Ga, -0.01 to 0.90; Na with Cu, 0.27 to 0.72; Na with Ga, 0.07 to 0.79; Cu with Ga, 0.13 to 0.62.
In S26, in a cell of 60 atoms: Li with Na, 0.06 to 0.23; Li with Cu, 0.05 to 0.58; Li with Ga, 0.13 to 0.91; Na with Cu, 0.32 to 0.69; Na with Ga, 0.11 to 0.86; Cu with Ga, 0.07 to 0.82.
In S32, in a cell of 60 atoms: Li with Na, 0.04 to 0.29; Li with Cu, 0.01 to 0.52; Li with Ga, 0.30 to 0.97; Na with Cu, 0.22 to 0.48; Na with Ga, 0.12 to 0.75; Cu with Ga, 0.07 to 0.69.
In S33, in a cell of 60 atoms: Li with Na, 0.12 to 0.24; Li with Cu, 0.00 to 0.52; Li with Ga, 0.09 to 0.72; Na with Cu, 0.16 to 0.59; Na with Ga, 0.19 to 0.83; Cu with Ga, 0.06 to 0.83.
In S41, in a cell of 60 atoms: Li with Na, 0.04 to 0.23; Li with Cu, 0.05 to 0.59; Li with Ga, 0.19 to 0.56; Na with Cu, 0.37 to 0.58; Na with Ga, 0.11 to 0.80; Cu with Ga, 0.05 to 0.80.
In S43, in a cell of 60 atoms: Li with Na, 0.04 to 0.21; Li with Cu, -0.06 to 1.06; Li with Ga, 0.19 to 0.62; Na with Cu, 0.28 to 0.61; Na with Ga, 0.00 to 0.82; Cu with Ga, 0.33 to 2.21.
In S44, in a cell of 60 atoms: Li with Na, 0.06 to 0.33; Li with Cu, 0.01 to 0.49; Li with Ga, 0.14 to 0.74; Na with Cu, 0.27 to 0.66; Na with Ga, 0.15 to 0.50; Cu with Ga, 0.03 to 0.76.
In S45, in a cell of 60 atoms: Li with Na, -0.02 to 0.25; Li with Cu, 0.03 to 1.14; Li with Ga, 0.19 to 0.80; Na with Cu, 0.07 to 0.62; Na with Ga, 0.12 to 0.49; Cu with Ga, 0.17 to 0.72.
In S5681, in a cell of 60 atoms: Li with Na, -0.16 to 0.13; Li with Cu, -0.05 to 0.06; Li with Ga, -0.34 to 0.03; Na with Cu, -0.29 to 0.25; Na with Ga, -0.13 to 0.13; Cu with Ga, -0.32 to 0.19.

## Framework F1

Framework F1 was taken from state S5. In its cell of 60 atoms, Li, Na, Cu and Ga share sites, which gives 6423296287122000 arrangements. With the shared sites taken as alike it has space group P1, and 1 symmetry operations map the cell on itself. 4887 distinct ones were relaxed. A lattice cluster expansion proposed most of them, by importance sampling, but every energy is the potential's own. In 4269 the atoms left the framework as they relaxed. Most random orderings don't keep this framework.

At 300 K, kT = 0.02585 eV. For F1, the 10 largest terms g exp(−ΔE/kT), with ΔE in eV for the cell of 60 atoms above its lowest ordering, and g the number of arrangements that an ordering stands for:
800.2 × exp(−0.0604/0.02585) = 77.48
2.802e+05 × exp(−0.2582/0.02585) = 12.86
1.719e+05 × exp(−0.2534/0.02585) = 9.518
4472 × exp(−0.1683/0.02585) = 6.656
464.3 × exp(−0.1197/0.02585) = 4.528
173.6 × exp(−0.0964/0.02585) = 4.166
147.4 × exp(−0.1085/0.02585) = 2.218
74.38 × exp(−0.0941/0.02585) = 1.954
64.97 × exp(−0.0928/0.02585) = 1.796
23.61 × exp(−0.0716/0.02585) = 1.481
The other 4877 orderings add 26.19.
Z = 148.8, so F = −kT ln Z = -0.1293 eV for the cell, or -2.16 meV/atom. The mean ΔE is 0.1127 eV, so S = ln Z + ⟨ΔE⟩/kT = 5.003 + 4.358 = 9.361 k for the cell, against ln 6423296287122000 = 36.399 k for a random arrangement.

At 900 K, kT = 0.07756 eV. For F1, the 10 largest terms g exp(−ΔE/kT), with ΔE in eV for the cell of 60 atoms above its lowest ordering, and g the number of arrangements that an ordering stands for:
4.774e+08 × exp(−0.5909/0.07756) = 2.343e+05
2.945e+07 × exp(−0.4847/0.07756) = 5.688e+04
2.507e+06 × exp(−0.3855/0.07756) = 1.739e+04
4.895e+07 × exp(−0.6428/0.07756) = 1.23e+04
2.802e+05 × exp(−0.2582/0.07756) = 1.003e+04
4.006e+08 × exp(−0.8242/0.07756) = 9718
3.827e+07 × exp(−0.6635/0.07756) = 7365
1.719e+05 × exp(−0.2534/0.07756) = 6551
2.848e+06 × exp(−0.4783/0.07756) = 5972
5.675e+06 × exp(−0.5527/0.07756) = 4559
The other 4877 orderings add 4.681e+04.
Z = 4.119e+05, so F = −kT ln Z = -1.0027 eV for the cell, or -16.71 meV/atom. The mean ΔE is 0.5695 eV, so S = ln Z + ⟨ΔE⟩/kT = 12.928 + 7.342 = 20.271 k for the cell, against ln 6423296287122000 = 36.399 k for a random arrangement.

For F1 against temperature: the mean energy and the free energy of the arrangements (meV/atom above the lowest state, without vibrations), their entropy and heat capacity (k per atom), the lowest ordering's share, and the Warren–Cowley parameters of nearest shared sites (Li-Na, Li-Cu, Li-Ga, Na-Cu, Na-Ga, Cu-Ga), which are negative where unlike neighbours are commoner than by chance. Where the atoms' sizes differ much, that shell can miss the longer bonds, and since the parameters are normalised by the overall composition they can then pass their usual bounds. An ordering's symmetry copies count as arrangements here. A random arrangement's entropy is 0.607 k per atom.
100 K: E +0.3, F -0.2, S 0.053, C 0.111, lowest 23%, α 1.00 1.00 1.00 1.00 1.00 -5.43; 17% has left the framework; 34% rests on samples worth 2 independent ones
200 K: E +1.0, F -1.0, S 0.115, C 0.054, lowest 3.0%, α 1.00 1.00 1.00 1.00 1.00 -5.43; 3.2% has left the framework; 85% rests on samples worth 1 independent ones
300 K: E +1.9, F -2.1, S 0.156, C 0.171, lowest 0.7%, α 1.00 1.00 1.00 1.00 1.00 -5.43; 1.0% has left the framework; 94% rests on samples worth 3 independent ones
450 K: E +4.7, F -4.7, S 0.242, C 0.241, lowest 0.1%, α 1.00 1.00 1.00 1.00 1.00 -5.43; 99% rests on samples worth 9 independent ones
600 K: E +7.4, F -8.3, S 0.303, C 0.152, lowest under 0.05%, α 1.00 1.00 0.99 1.00 1.00 -5.42; 100% rests on samples worth 6 independent ones
750 K: E +8.8, F -12.4, S 0.327, C 0.072, lowest under 0.05%, α 1.00 1.00 0.98 1.00 1.00 -5.42; 100% rests on samples worth 3 independent ones
900 K: E +9.5, F -16.7, S 0.338, C 0.055, lowest under 0.05%, α 1.00 1.00 0.98 1.00 1.00 -5.41; 100% rests on samples worth 3 independent ones
1050 K: E +10.3, F -21.1, S 0.347, C 0.069, lowest under 0.05%, α 1.00 1.00 0.97 1.00 1.00 -5.39; 100% rests on samples worth 3 independent ones
1200 K: E +11.4, F -25.7, S 0.358, C 0.099, lowest under 0.05%, α 1.00 1.00 0.95 1.00 1.00 -5.36; 100% rests on samples worth 3 independent ones
1500 K: E +14.8, F -35.3, S 0.387, C 0.152, lowest under 0.05%, α 0.99 1.00 0.85 0.99 0.99 -5.21; 100% rests on samples worth 6 independent ones
1800 K: E +18.6, F -45.6, S 0.414, C 0.136, lowest under 0.05%, α 0.98 0.99 0.66 0.98 0.98 -4.98; 100% rests on samples worth 10 independent ones

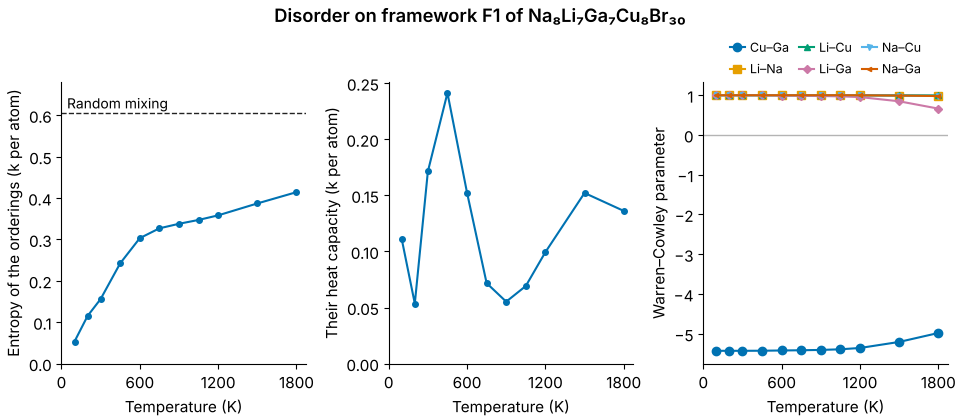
The orderings of framework F1 in equilibrium, without vibrations. Their entropy is 0.156 k per atom at 300 K and 0.338 at 900 K, against 0.607 for random mixing. A negative Warren–Cowley parameter means that unlike neighbours are commoner than by chance.

The lowest ordering of F1:
P1; a 10.766, b 12.667, c 13.390, α 112.5, β 96.2, γ 112.3
Na 0.445 0.445 0.971
Na 0.354 0.408 0.259
Na 0.782 0.375 0.907
Na 0.544 0.009 0.836
Na 0.104 0.040 0.201
Na 0.244 0.394 0.536
Na 0.992 0.013 0.487
Na 0.432 0.948 0.131
Li 0.818 0.174 0.300
Li 0.644 0.753 0.246
Li 0.606 0.292 0.141
Li 0.176 0.534 0.081
Li 0.947 0.214 0.042
Li 0.486 0.244 0.388
Li 0.059 0.488 0.349
Ga 0.710 0.868 0.007
Ga 0.200 0.067 0.873
Ga 0.893 0.496 0.602
Ga 0.668 0.085 0.574
Ga 0.065 0.706 0.900
Ga 0.296 0.875 0.375
Ga 0.664 0.564 0.782
Cu 0.495 0.743 0.503
Cu 0.841 0.555 0.271
Cu 0.678 0.659 0.655
Cu 0.468 0.720 0.929
Cu 0.985 0.249 0.735
Cu 0.892 0.694 0.769
Cu 0.357 0.156 0.631
Cu 0.109 0.778 0.572
Br 0.078 0.281 0.294
Br 0.827 0.939 0.227
Br 0.609 0.530 0.209
Br 0.146 0.599 0.571
Br 0.955 0.256 0.555
Br 0.702 0.863 0.456
Br 0.323 0.819 0.891
Br 0.068 0.494 0.877
Br 0.830 0.152 0.825
Br 0.379 0.171 0.178
Br 0.135 0.803 0.113
Br 0.944 0.449 0.131
Br 0.509 0.467 0.479
Br 0.256 0.133 0.440
Br 0.018 0.774 0.388
Br 0.549 0.782 0.692
Br 0.407 0.508 0.780
Br 0.173 0.174 0.725
Br 0.699 0.109 0.085
Br 0.426 0.695 0.103
Br 0.200 0.326 0.033
Br 0.797 0.404 0.360
Br 0.593 0.093 0.360
Br 0.299 0.629 0.339
Br 0.928 0.810 0.660
Br 0.603 0.324 0.689
Br 0.350 0.959 0.629
Br 0.944 0.977 0.980
Br 0.736 0.599 0.980
Br 0.514 0.236 0.936
Na has 6 Br at 2.81–3.33 Å; Li has 4 or 5 Br at 2.49–2.85 Å; Ga has 3 or 5 Br at 2.49–3.35 Å (uncounted ones from 3.40); Cu has 1 to 4 Br at 2.34–2.66 Å; Cu–Cu contacts of 2.41 Å; Ga–Cu contacts of 2.33–2.37 Å.
Volume 24.85 Å³/atom. Energy 0.0 meV/atom.

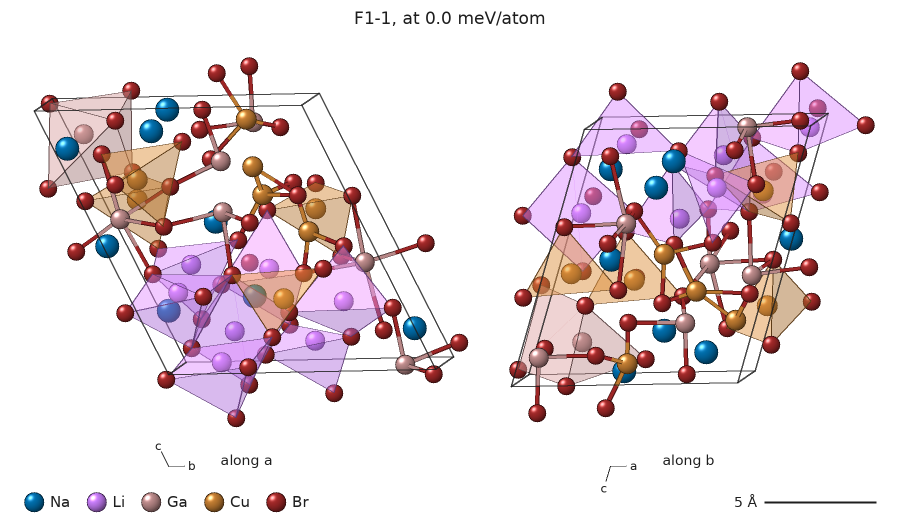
F1-1, at 0.0 meV/atom, seen along a (left) and along b (right), with its conventional cell outlined. Polyhedra are drawn round Li, Ga and Cu where four to nine neighbours enclose it, and the bonds of Na are left out.

The special quasirandom structure of F1, relaxed:
P1; a 11.106, b 12.473, c 12.909, α 107.3, β 101.1, γ 111.4
Na 0.475 0.465 0.980
Na 0.246 0.109 0.951
Na 0.348 0.422 0.252
Na 0.916 0.446 0.598
Na 0.865 0.666 0.184
Na 0.315 0.645 0.805
Na 0.945 0.223 0.052
Na 0.616 0.529 0.707
Li 0.094 0.042 0.252
Li 0.233 0.331 0.506
Li 0.005 0.974 0.487
Li 0.698 0.542 0.428
Li 0.279 0.887 0.392
Li 0.064 0.559 0.371
Li 0.158 0.816 0.620
Ga 0.731 0.843 0.019
Ga 0.588 0.787 0.299
Ga 0.005 0.748 0.902
Ga 0.565 0.010 0.859
Ga 0.041 0.258 0.769
Ga 0.204 0.609 0.091
Ga 0.422 0.190 0.704
Cu 0.871 0.211 0.318
Cu 0.702 0.096 0.508
Cu 0.505 0.788 0.550
Cu 0.762 0.375 0.952
Cu 0.612 0.241 0.171
Cu 0.809 0.859 0.728
Cu 0.358 0.956 0.136
Cu 0.469 0.243 0.422
Br 0.099 0.259 0.281
Br 0.864 0.912 0.267
Br 0.617 0.549 0.236
Br 0.163 0.602 0.583
Br 0.943 0.208 0.506
Br 0.745 0.931 0.566
Br 0.297 0.887 0.928
Br 0.054 0.517 0.841
Br 0.787 0.202 0.833
Br 0.390 0.182 0.210
Br 0.124 0.840 0.159
Br 0.960 0.472 0.141
Br 0.473 0.456 0.477
Br 0.247 0.111 0.457
Br 0.039 0.766 0.414
Br 0.566 0.752 0.731
Br 0.335 0.409 0.728
Br 0.145 0.032 0.701
Br 0.707 0.083 0.123
Br 0.479 0.706 0.034
Br 0.217 0.350 0.016
Br 0.805 0.394 0.353
Br 0.490 0.980 0.327
Br 0.325 0.654 0.361
Br 0.857 0.678 0.636
Br 0.650 0.277 0.586
Br 0.406 0.941 0.612
Br 0.962 0.998 0.924
Br 0.733 0.554 0.935
Br 0.535 0.253 0.982
Na has 6 Br at 2.78–3.26 Å; Li has 4 to 6 Br at 2.51–3.06 Å (uncounted ones from 3.16); Ga has 4 or 6 Br at 2.78–3.37 Å (uncounted ones from 3.44); Cu has 4 Br at 2.40–2.62 Å.
Volume 24.94 Å³/atom. Energy +24.0 meV/atom.

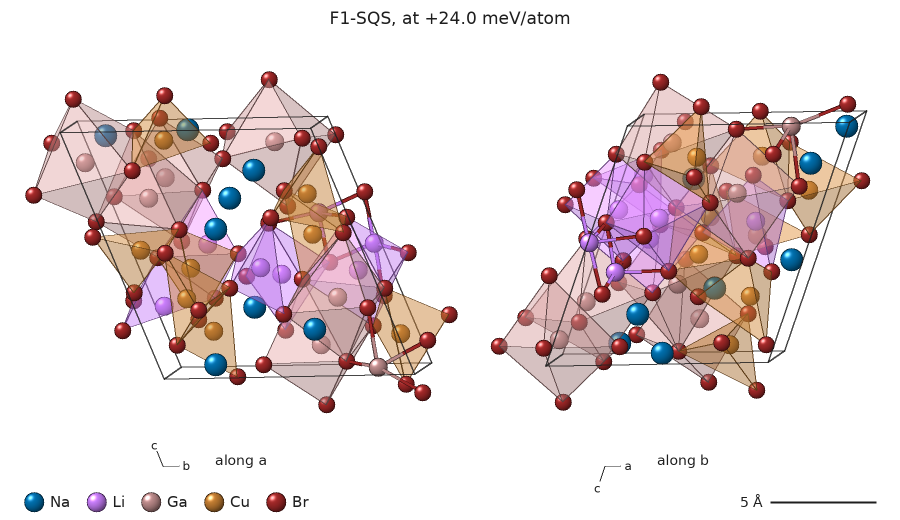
F1-SQS, at +24.0 meV/atom, seen along a (left) and along b (right), with its conventional cell outlined. Polyhedra are drawn round Li, Ga and Cu where four to nine neighbours enclose it, and the bonds of Na are left out.

## Competing phases

326 phases of these elements were relaxed in the same potential. They are known or predicted structures, some with an element swapped. The lowest mixture of them with the composition Na8Li7Ga7Cu8Br30, by shares of the atoms, with formation energies in eV per atom:
0.1000 of NaBr (Fm-3m), -1.8336
0.2333 of LiBr (Fm-3m), -1.7931
0.0667 of GaCu3 (Pmmn), -0.1383
0.5000 of NaGaBr4 (P21/c), -1.3028
0.1000 of GaCu5 (P-62m), -0.0963
The mixture's formation energy is -1.2720 and that of the lowest state of Na8Li7Ga7Cu8Br30 is -1.1381 eV per atom, so the crystal lies 133.9 meV/atom above the mixture at 0 K, without zero-point energy. At 0 K in this potential, Na8Li7Ga7Cu8Br30 is unstable against decomposition into NaBr, LiBr, GaCu3, NaGaBr4 and GaCu5. A competing phase that the list lacks would raise that height.

Other phases, with the space group that each started in, its formation energy in eV per atom and its height in meV per atom above that mixture's plane:
NaGaBr4 (Pnma) -1.303, 0
GaCu4 (Pnma) -0.113, 0
GaCu3 (P63/mmc) -0.136, +3
LiBr (P63mc) -1.790, +3
NaGaBr4 (P212121) -1.299, +3
GaCu7 (Fm-3m) -0.070, +5
GaCu3 (I4/mmm) -0.132, +6
LiGaBr4 (P21/c) -1.283, +6
GaCu5 (Cmmm) -0.089, +7
GaCu8 (I4/mmm) -0.060, +8
Na4LiBr5 (R-3m) -1.817, +8
Na5LiBr6 (C2/m) -1.818, +9
GaCu11 (Cmmm) -0.045, +9
GaCu18 (R-3) -0.029, +9
NaLi5Br6 (C2/m) -1.790, +10
GaCu15 (P4/mmm) -0.032, +11
GaCu19 (P4/mmm) -0.026, +12
LiGaBr4 (I-4) -1.278, +12
LiBr (P63/mmc) -1.781, +12
Cu (Fm-3m) 0.000, +12
Na3LiBr4 (Cmmm) -1.810, +13
Na2LiBr3 (C2/m) -1.807, +13
Na3Li2Br5 (Cm) -1.803, +14
Ga2Cu13 (P-1) -0.065, +14
Na5Li3Br8 (R-3m) -1.804, +15
Cu (P63/mmc) 0.003, +16
Na3Li5Br8 (R-3m) -1.793, +16
NaLi2Br3 (Immm) -1.790, +17
NaLi4Br5 (I4/mmm) -1.784, +17
Ga3Cu8 (C2/m) -0.132, +18
NaGaBr3 (P21/m) -1.302, +19
LiGaBr4 (Pnma) -1.270, +20
Cu (P63/mmc) 0.008, +20
Ga4Cu9 (P-43m) -0.147, +20
Ga2Cu7 (P-62m) -0.098, +27
LiGaBr3 (P21/m) -1.277, +28
Ga3Cu7 (P-1) -0.135, +29
GaCu4 (P213) -0.083, +30
Li4CuBr5 (R3m) -1.523, +34
NaLiBr2 (Pnma) -1.775, +38
Na2Li3Br5 (C2/m) -1.771, +38
Li3CuBr4 (R3m) -1.456, +41
Ga3Cu13 (Amm2) -0.065, +41
NaLi3Br4 (Amm2) -1.759, +44
NaLi2Br3 (Cc) -1.762, +44
GaCuBr4 (I-4) -0.851, +45
GaCuBr4 (P-42c) -0.850, +45
NaLiBr2 (Cmcm) -1.761, +52
Li2CuBr3 (Imm2) -1.345, +55
GaCu2 (P-62m) -0.124, +57
Ga5Cu13 (Pm) -0.095, +57
GaBr3 (P21/c) -0.972, +65
GaCu2 (Cmc21) -0.109, +71
GaBr3 (P-1) -0.964, +74
Ga7Cu10 (C2/m) -0.146, +74
Ga3Br7 (Pna21) -0.926, +76
LiCuBr2 (I-42d) -1.126, +77
GaBr2 (Pnna) -0.901, +78
GaBr2 (R3c) -0.898, +82
Na2CuBr3 (Pnma) -1.339, +87
Ga3Cu5 (Cmcm) -0.113, +88
GaBr2 (C2/m) -0.890, +90
Ga9Cu11 (P2/m) -0.139, +100
Ga9Cu11 (C2/m) -0.138, +102
Ga2Cu3 (C2/m) -0.103, +111
GaCu (C2/m) -0.136, +129
LiGa4Cu15 (P4/mmm) -0.102, +130
LiCu19 (P-1) 0.000, +130
CuBr (F-43m) -0.479, +132
CuBr (I-4m2) -0.479, +132
Ga2Br3 (P21/c) -0.800, +133
GaBr3 (C2/m) -0.902, +136
Ga4Br7 (C2/c) -0.812, +146
Ga2CuBr8 (P21/c) -0.827, +148
Ga4Br7 (R-3m) -0.803, +156
LiGaCu14 (Amm2) -0.034, +158
LiGa3Cu12 (P4/mmm) -0.095, +159
LiCu15 (P4/mmm) 0.000, +160
LiCu15 (P-6m2) 0.006, +166
GaCu (Pnma) -0.085, +179
CuBr (I4/m) -0.426, +186
Cu13Br15 (Cm) -0.450, +204
LiCu11 (C2/m) -0.001, +208
LiGa2Cu8 (C2/m) -0.108, +210
Ga4Cu3 (C2/m) -0.081, +219
GaBr (C2/m) -0.635, +229
Ga2Cu (P4/mmm) -0.110, +238
Ga3Cu2 (C2/c) -0.074, +240
LiGa6Cu6 (Immm) -0.185, +242
Ga3Cu2 (P-3m1) -0.072, +243
LiGa2Cu6 (C2/m) -0.141, +246
Ga2Cu (Fm-3m) -0.100, +248
Ga2Cu (I4/mcm) -0.100, +249
Cu3Br4 (P-43m) -0.447, +250
LiCu2Br4 (P-42m) -0.780, +255
LiGa2Cu5 (P4/mmm) -0.160, +273
LiCu8 (P-1) -0.001, +273
NaGa6Cu6 (Immm) -0.157, +276
LiGaCu6 (P-6m2) -0.085, +286
Ga7Cu3 (Im-3m) -0.061, +304
LiCu7 (P-1) -0.002, +305
LiGa8Cu6 (R-3) -0.128, +311
LiGa7Cu5 (Imm2) -0.150, +316
Cu2Br3 (Imm2) -0.394, +337
NaGa7Cu5 (Imm2) -0.134, +338
LiGa2Cu4 (P1) -0.154, +340
LiCu6 (R-3) -0.002, +348
Ga3Cu (Immm) -0.041, +350
Li2Ga3Cu7 (Fmmm) -0.176, +356
Cu2Br3 (R-3c) -0.366, +366
Ga4Cu (Ibam) -0.030, +386
CuBr2 (C2/m) -0.415, +397
Ga5Cu (I4/mcm) -0.032, +400
LiCu5 (C2/m) -0.004, +402
Na4Br3 (R-3m) -1.512, +411
LiGa2Cu3 (C2/m) -0.147, +427
LiCu5Br12 (C2/m) -0.511, +432
LiGaCu3 (P-1) -0.148, +438
NaCu5Br12 (P-1) -0.500, +447
Li3Cu13 (Amm2) 0.004, +459
LiGa4Cu2 (P4/mmm) -0.175, +463
LiCu4 (I4/m) 0.000, +484
Li2Ga3Cu5 (C2/c) -0.146, +490
LiGa2Cu2 (C2/c) -0.189, +497
LiGa6Cu2 (P-3m1) -0.101, +510
Li2GaCu6 (C2/m) -0.080, +514
Li2Ga2Cu5 (C2/m) -0.134, +515
Ga (Cmce) 0.000, +517
Li2Ga3Cu4 (C2/m) -0.182, +523
LiGaCu2 (Fm-3m) -0.203, +526
Ga (I4/mmm) 0.017, +534
Ga (Cmcm) 0.020, +537
Ga (Cmcm) 0.021, +538
NaGa4Cu2 (Pnma) -0.104, +546
NaGa3Cu2 (Cmcm) -0.119, +553
LiGa5Cu (P4/mmm) -0.139, +571
NaGa6Cu (P4/mmm) -0.118, +578
Li2GaCu5 (Pbam) -0.073, +593
Li2Cu7 (R-3m) 0.062, +599
LiCu3 (I4/mmm) 0.001, +604
LiCu3 (Pm-3m) 0.006, +609
LiCu3 (P63/mmc) 0.011, +613
LiGa2Cu (Cmcm) -0.224, +632
Li3Ga8Cu3 (Immm) -0.173, +634
Li2Ga2Cu3 (C2/m) -0.196, +635
Li2Ga8Cu (P4/mmm) -0.156, +653
Li3Cu8 (P-1) 0.002, +659
Li3Ga9Cu2 (Immm) -0.180, +662
CuBr3 (P-1) -0.240, +671
LiBr3 (R-3m) -0.827, +675
NaBr3 (R-3m) -0.838, +685
NaBr3 (Pnma) -0.830, +692
NaGa6 (P4/mmm) -0.090, +704
Li2Ga3Cu2 (C2/m) -0.199, +705
LiGa6 (P4/mmm) -0.075, +707
Li3Ga14 (R3m) -0.130, +714
NaGa7 (R-3m) -0.035, +724
Li2Cu5 (C2/m) 0.040, +727
Li3Ga2Cu4 (P-3m1) -0.184, +728
Li3Cu7 (C2/m) 0.010, +731
Li2Ga7 (Cm) -0.189, +741
Li2GaCu3 (R-3m) -0.136, +748
LiGaCu (P63/mmc) -0.217, +751
Li13Ga21Cu6 (Im-3) -0.291, +754
NaGa4 (I4/mmm) -0.148, +757
LiGa4 (I4/mmm) -0.124, +764
CuBr4 (C2/m) -0.194, +777
Li3Ga4Cu2 (C2/m) -0.240, +784
Li3Ga11 (Immm) -0.129, +786
Na3Ga14 (R3m) -0.066, +793
LiGa3 (Pm-3m) -0.185, +797
LiCu2 (Fd-3m) -0.002, +798
Li2Ga3Cu (C2/c) -0.246, +806
Li3Ga2Cu3 (R3m) -0.217, +808
Na5Ga19 (I4/m) -0.107, +814
Na3Ga11 (Immm) -0.106, +826
Na2Ga7 (Cm) -0.117, +831
Na2Ga3Cu2 (C2/m) -0.089, +838
Li3Ga7 (R-3m) -0.218, +856
NaGa3 (Cmcm) -0.125, +877
Li4Cu7 (P1) 0.010, +881
LiGa2 (P63/mmc) -0.247, +889
Li2GaCu2 (C2/m) -0.164, +895
Li2Ga2Cu (R-3m) -0.260, +899
Li3Ga2Cu2 (R-3m) -0.249, +920
Li3Cu5 (Immm) 0.023, +921
NaGa3 (I-4m2) -0.069, +932
Li5Ga2Cu5 (C2/m) -0.135, +946
LiBr7 (P-1) -0.407, +950
Na3Ga7 (R-3m) -0.136, +962
Li2Cu3 (P-1) 0.008, +965
NaBr7 (P-1) -0.398, +968
NaLiGa4 (Immm) -0.179, +970
Li3Ga5 (Cmmm) -0.232, +982
Li4Ga2Cu3 (C2/m) -0.178, +996
NaGa2 (Imma) -0.160, +1003
Na7Ga13 (R-3m) -0.179, +1016
Na3Li2Ga9 (Immm) -0.181, +1017
Li2Ga3 (P4/m) -0.241, +1020
Li5Cu7 (C2/m) 0.031, +1028
Li3Cu4 (R3) 0.013, +1038
Li4GaCu4 (I4/mmm) -0.077, +1042
NaBr11 (P1) -0.267, +1048
Li4Ga3Cu (P-4m2) -0.316, +1067
NaLiGa3 (Cmcm) -0.210, +1067
Li3Ga2Cu (I41/amd) -0.294, +1068
Li4Ga5 (C2/m) -0.260, +1083
Li2GaCu (F-43m) -0.234, +1086
Li5Ga6 (Cmmm) -0.271, +1091
NaLi2Ga4 (I4/mmm) -0.232, +1093
Li6Cu7 (R-3m) -0.007, +1096
Li4Cu5 (I4/mmm) 0.038, +1100
Li5Cu6 (P-1) 0.015, +1102
LiGa (Fd-3m) -0.337, +1109
Li3GaCu2 (I41/amd) -0.128, +1150
Na2Ga3 (I4/mmm) -0.111, +1181
LiCu (P63/mmc) 0.013, +1206
LiCu (I41/amd) 0.013, +1207
Li5Ga4 (P-3m1) -0.340, +1209
Br2 (Cmce) 0.000, +1211
Na8Ga11 (R-3c) -0.108, +1225
Br2 (Fddd) 0.056, +1267
Li3Ga2 (R-3m) -0.328, +1304
NaLi6Cu6 (Immm) 0.025, +1316
NaGa (P63/mmc) -0.124, +1363
Li5Cu4 (I4/mmm) 0.044, +1369
Li3GaCu (P21/m) -0.160, +1370
Li4Cu3 (I4/mmm) 0.045, +1408
NaGa (Cmcm) -0.078, +1408
NaGa (Cmce) -0.070, +1417
NaGa (Fd-3m) -0.061, +1425
Br2 (Immm) 0.234, +1445
Li2Ga (Cmcm) -0.299, +1456
Li3Cu2 (Fdd2) 0.043, +1473
Li8Cu5 (I-43m) 0.027, +1493
Li6Ga2Cu (R-3m) -0.187, +1513
Na5Ga4 (P-3m1) -0.080, +1514
Li9Ga4 (C2/m) -0.275, +1528
Li12GaCu6 (R-3) -0.001, +1530
Li4GaCu (Cmcm) -0.138, +1534
Li6GaCu2 (C2/m) -0.062, +1582
Li5Ga2 (R-3m) -0.255, +1589
Li2Cu (Fmmm) 0.005, +1592
Na3Ga2 (P42/mnm) -0.045, +1636
Li8Ga3 (C2/m) -0.230, +1638
Na3Ga2 (R-3m) -0.023, +1657
Li8Ga2Cu (C2/m) -0.138, +1684
Li3Ga (Fm-3m) -0.202, +1709
Li3Ga (I4/mmm) -0.196, +1714
Li8GaCu2 (C2/m) -0.054, +1723
Na2Ga (C2221) -0.048, +1762
Li7Ga2 (P-3m1) -0.187, +1776
Li6GaCu (P-6m2) -0.071, +1777
Na2Ga (Cmcm) -0.025, +1785
Li3Cu (P21/m) 0.033, +1817
Li4Ga (C2/m) -0.178, +1826
Li13Ga3 (Fd-3m) -0.169, +1858
Na5Ga2 (R-3m) -0.005, +1897
Li4Cu (R-3m) 0.008, +1910
Li5Ga (C2/m) -0.137, +1928
Br2 (Pm-3m) 0.758, +1969
Li13Cu3 (Amm2) 0.038, +1970
Li5Cu (Fmmm) 0.022, +2003
Li6Ga (Cmcm) -0.081, +2029
Li7Ga (Fm-3m) -0.084, +2059
Li6Cu (P-1) 0.030, +2068
Li14GaCu (Amm2) -0.034, +2078
Li8Ga (I4/mmm) -0.082, +2087
Li13Cu2 (P-1) 0.031, +2091
Li7Cu (C2/m) 0.025, +2105
Li8Cu (I4/mmm) 0.028, +2141
Li15Ga (P-6m2) -0.043, +2216
Na13Ga2 (P-1) 0.026, +2223
NaLi14Ga (P4/mmm) -0.031, +2233
Li15Cu (P-6m2) 0.024, +2251
Li (P63/mmc) 0.000, +2375
Li (R-3m) 0.000, +2375
Li (Fm-3m) 0.001, +2376
Li (Im-3m) 0.002, +2377
NaLi11 (P6/mmm) 0.018, +2400
NaLi8 (I4/mmm) 0.019, +2403
NaLi7 (I4/mmm) 0.021, +2406
NaLi3 (P4/nmm) 0.014, +2409
Na2Li5 (I4/mmm) 0.015, +2414
Na3Li13 (Amm2) 0.026, +2416
NaLi5 (P-62m) 0.029, +2418
Na2Li7 (P-31m) 0.036, +2429
NaLi3 (P63/mmc) 0.036, +2432
NaLi3 (I4/mmm) 0.039, +2435
NaLi2 (I4/mmm) 0.033, +2435
Na3Li4 (I4/mmm) 0.029, +2438
NaLi (P4/nmm) 0.024, +2440
Na3Li8 (Immm) 0.045, +2442
Na2Li (P4/nmm) 0.017, +2446
Na3Li5 (Amm2) 0.041, +2447
Na5Li2 (I4/mmm) 0.014, +2447
Na4Li5 (I4/mmm) 0.038, +2449
Na2Li3 (R-3m) 0.043, +2450
Na (Im-3m) 0.000, +2456
Na (I-43d) 0.000, +2456
Na (P63/mmc) 0.000, +2456
Na5Li3 (P4/mmm) 0.034, +2459
Na15Li (P-6m2) 0.009, +2461
Na8Li (I4/mmm) 0.014, +2462
Na13Li2 (P-1) 0.016, +2462
Na5Li4 (C2/m) 0.042, +2462
Na6Li (R-3m) 0.019, +2464
Na5Li (Cmmm) 0.021, +2464
Na13Li3 (Amm2) 0.023, +2464
Na7Li (Fm-3m) 0.019, +2465
Na3Li (Pm-3m) 0.031, +2467
Na13Li (C2/m) 0.017, +2467
Na7Li2 (P-31m) 0.029, +2468
Na4Li (Cmmm) 0.037, +2477

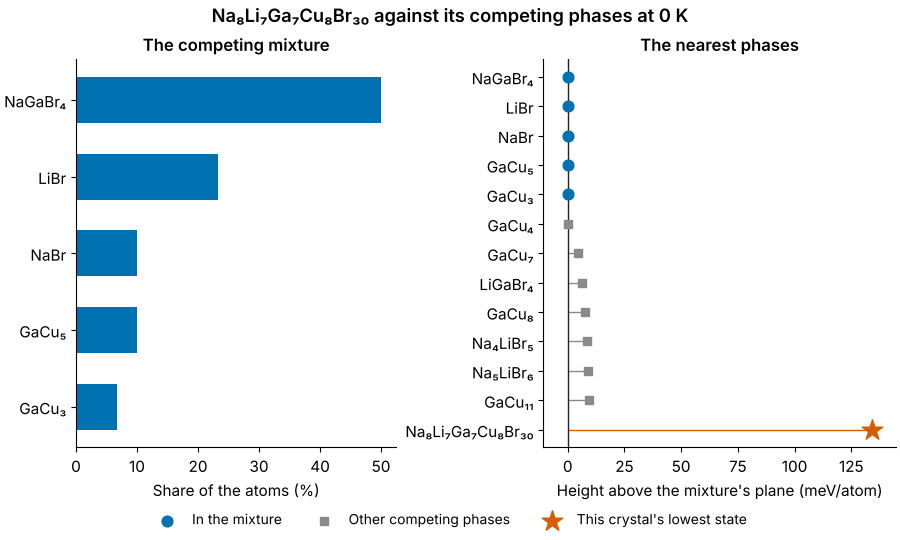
At 0 K the lowest state of Na8Li7Ga7Cu8Br30 lies 133.9 meV/atom above the lowest mixture of the competing phases that were tried, which by shares of the atoms is 50% NaGaBr4, 23% LiBr, 10% NaBr, 10% GaCu5 and 6.7% GaCu3. On the right, the lowest form of each nearby phase is set against a plane through the mixture's energies.

## The polymorphs against temperature

A polymorph is one ordered structure, or one framework with all its orderings, and states of nearly the same structure count as one. Its free energy is its static energy, with the free energy of its own orderings if it has any, plus harmonic vibrations, which for a framework are interpolated between those of up to three orderings. The symmetry copies of a framework's lowest ordering don't count as entropy in it, though some may remain where its symmetry wasn't found. Polymorphs don't mix: at each temperature the crystal takes the one of lowest free energy. The harmonic estimate flatters floppy frameworks, above all when hot, and knows nothing of melting. Orderings are worked out for only a few frameworks at most, so any other polymorph has no entropy of mixing, and its free energy is an upper bound.

The polymorphs in order of free energy at 300 K, with the space group (at a tolerance of its own, so it can differ from the other tables') and the volume in Å³/atom of the lowest state, and the energy in meV per atom above the products: static, and then the free energy at 100, 300, 600 and 900 K:
F1, P1, 24.85: +133.9; +128.9, +119.8, +99.9, +104.9 (orderings of one framework)
S4, P1, 24.41: +134.0; +128.5, +121.1, +109.1, +124.4
S26, P1, 25.18: +135.5; +130.1, +121.8, +108.6, +122.2
F1-3, P1, 24.81: +134.0; +129.2, +122.0, +108.2, +121.7 (vibrations borrowed from the most alike state)
S8, P1, 24.68: +134.6; +129.3, +122.1, +110.2, +125.8
S44, P1, 25.16: +135.4; +130.1, +122.1, +108.8, +122.8 (its lowest state is S21)
S368, P1, 24.67: +138.8; +131.8, +122.1, +106.4, +118.1
S41, P1, 25.19: +136.0; +130.5, +122.4, +109.5, +123.9
S174, P1, 24.96: +137.8; +131.5, +122.5, +107.9, +120.4
S74, P1, 24.87: +136.9; +131.0, +122.5, +108.8, +122.5
F1-10, P1, 24.54: +134.6; +129.7, +122.6, +108.8, +122.2 (vibrations borrowed from the most alike state)
S59, P1, 25.07: +136.7; +131.0, +122.6, +109.1, +123.0
S86, P1, 25.08: +136.4; +130.9, +122.6, +108.8, +122.5 (its lowest state is S55)
S57, P1, 25.10: +136.5; +130.9, +122.6, +109.3, +123.5
F1-18, P1, 24.76: +134.8; +130.0, +122.8, +109.0, +122.5 (vibrations borrowed from the most alike state)
S496, P1, 24.73: +139.4; +132.4, +122.8, +107.2, +118.9
S43, P1, 24.63: +136.1; +130.6, +122.9, +110.5, +125.5
S612, P1, 24.84: +140.0; +132.9, +123.1, +107.1, +118.5
S522, P1, 24.77: +139.5; +132.6, +123.1, +107.6, +119.4
S662, P1, 24.53: +140.2; +133.0, +123.1, +107.0, +118.1
S754, P1, 24.50: +140.6; +133.3, +123.1, +106.6, +117.3
S565, P1, 24.58: +139.8; +132.9, +123.2, +107.2, +118.2
S865, P1, 24.56: +141.3; +133.8, +123.3, +106.2, +116.5
S916, P1, 24.59: +141.5; +134.1, +123.6, +106.7, +117.1
S789, P1, 24.57: +140.9; +133.6, +123.7, +107.5, +118.7
S986, P1, 24.56: +141.8; +134.3, +124.0, +107.2, +117.8
S1007, P1, 24.84: +141.9; +134.7, +124.3, +107.7, +118.3
S992, P1, 24.70: +141.8; +134.8, +124.4, +107.9, +118.7

Would Na8Li7Ga7Cu8Br30 split into other compounds? At each temperature in K, its lowest polymorph, that polymorph's free energy in meV per atom above the products', so that it splits where this is positive, and the reaction:
0 (static): S1, +133.9; Na8Li7Ga7Cu8Br30 → 3 NaBr + 7 LiBr + GaCu3 + 5 NaGaBr4 + GaCu5
100: S4, +128.5; Na8Li7Ga7Cu8Br30 → 3 NaBr + 7 LiBr + GaCu3 + 5 NaGaBr4 + GaCu5
200: F1, +124.8; Na8Li7Ga7Cu8Br30 → 3 NaBr + 7 LiBr + GaCu3 + 5 NaGaBr4 + GaCu5
300: F1, +119.8; Na8Li7Ga7Cu8Br30 → 3 NaBr + 7 LiBr + GaCu3 + 5 NaGaBr4 + GaCu5
450: F1, +110.7; Na8Li7Ga7Cu8Br30 → 3 NaBr + 7 LiBr + 5 NaGaBr4 + 2 GaCu4
600: F1, +99.9; Na8Li7Ga7Cu8Br30 → 3 NaBr + 7 LiBr + 5 NaGaBr4 + 2 GaCu4
750: F1, +96.6; Na8Li7Ga7Cu8Br30 → 8 NaBr + 7 LiBr + 2 GaCu4 + 5 GaBr3 (gas)
900: F1, +104.9; Na8Li7Ga7Cu8Br30 → 8 NaBr + 7 LiBr + 2 GaCu4 + 5 GaBr3 (gas)

In this potential, at 100, 200 and 300 K Na8Li7Ga7Cu8Br30 is unstable, and would split into GaCu3, GaCu5, LiBr, NaBr and NaGaBr4; at 450 and 600 K it is unstable, and would split into GaCu4, LiBr, NaBr and NaGaBr4; at 750 and 900 K it is unstable, and would split into GaCu4, LiBr, NaBr and GaBr3 gas. The products are the lowest mixture of the competing phases at each temperature, as ordered harmonic solids or ideal gases at 1 bar. There are no liquids, so a temperature at which a gas appears is rough. They form no solid solutions, which flatters a hot crystal. Nothing here says how fast it would split. Among the products at 0 K, GaCu3, NaGaBr4 and GaCu5 came from a known structure with an element swapped.

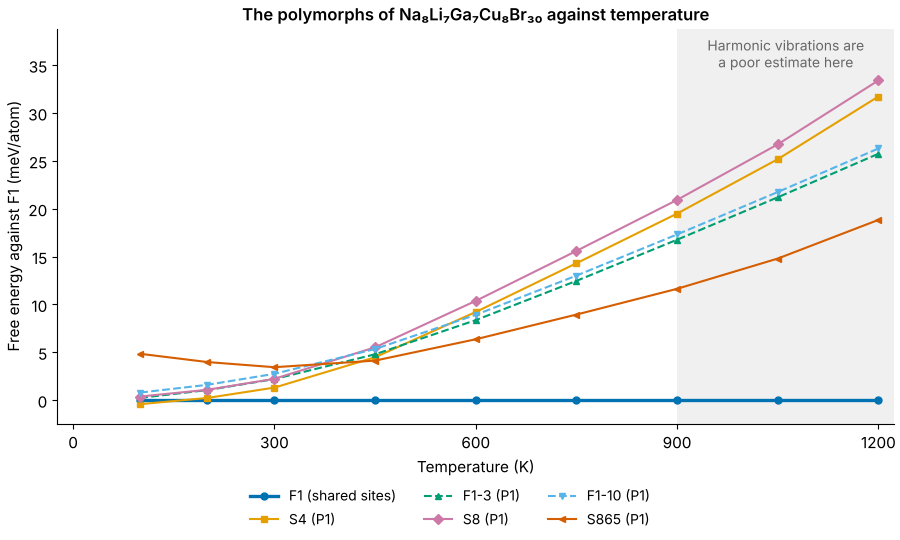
The free energies of the 6 polymorphs that come nearest to the lowest at some temperature up to 900 K, each with harmonic vibrations and any orderings of its own. The lowest is S4 at 100 K and F1 from 200 to 900 K. The next is S4 at 300 K, 1.3 meV/atom higher, and S865 at 900 K, 11.6 meV/atom higher. Dashed lines are rough: F1-3 and F1-10 have a like state's vibrations.

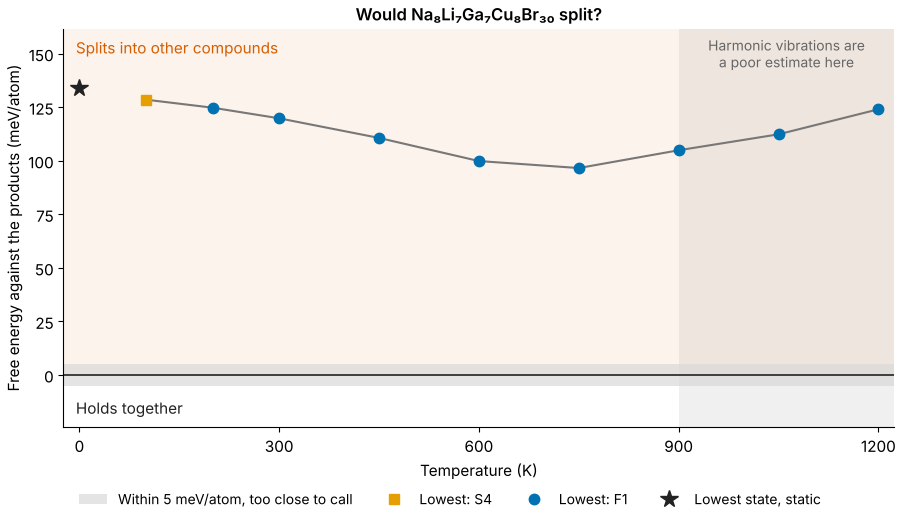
The free energy of the lowest polymorph against the lowest products at each temperature, in the learned potential with harmonic vibrations on both sides. It lies at +119.8 meV/atom at 300 K and +104.9 at 900 K. The products are GaCu3, GaCu5, LiBr, NaBr and NaGaBr4 at 300 K, and GaCu4, LiBr, NaBr and GaBr3 gas at 900 K. By 1200 K they are Cu, NaBr, NaLiBr2, GaBr gas and GaBr3 gas. They form no solid solutions, and nothing is allowed to melt.
